# The orderings of Cs8Na8LiGaCuAgCl20 on framework F3

The nominal charges in Cs8Na8LiGaCuAgCl20 are Cs +1, Na +1, Li +1, Ga +1, Cu +1, Ag +1 and Cl -1. This lists ways in which its elements can be arranged on one framework, each relaxed, atoms and cell together. These energies come from a learned interatomic potential, not from DFT, and are for static structures at zero pressure.

Framework F3 was taken from state S27. In its cell of 40 atoms, Li, Na, Cu, Ga and Ag share sites, which gives 11880 arrangements. With the shared sites taken as alike it has space group C2/m, and 8 symmetry operations map the cell on itself. Symmetry leaves 1485 distinct ones, and all were relaxed. In 97 the atoms left the framework as they relaxed.

The mean cell, in Å and degrees: a 9.297, b 9.930, c 13.266, α 82.8, β 73.1, γ 89.1
Its other atoms, in fractional coordinates:
Cs 0.241 0.183 0.589
Cs 0.766 0.255 0.843
Cs 0.242 0.431 0.838
Cs 0.766 0.507 0.094
Cs 0.237 0.680 0.088
Cs 0.756 0.752 0.345
Cs 0.233 0.927 0.341
Cs 0.763 0.005 0.592
Cl 0.504 0.221 0.715
Cl 0.916 0.323 0.570
Cl 0.086 0.862 0.615
Cl 0.315 0.024 0.069
Cl 0.695 0.658 0.619
Cl 0.504 0.467 0.967
Cl 0.918 0.579 0.823
Cl 0.086 0.104 0.861
Cl 0.313 0.273 0.318
Cl 0.692 0.907 0.869
Cl 0.498 0.716 0.216
Cl 0.913 0.831 0.075
Cl 0.089 0.355 0.110
Cl 0.310 0.532 0.565
Cl 0.680 0.158 0.115
Cl 0.498 0.968 0.466
Cl 0.911 0.074 0.318
Cl 0.080 0.605 0.358
Cl 0.320 0.774 0.817
Cl 0.685 0.404 0.364
The shared sites:
1 0.993 0.852 0.841
2 0.366 0.265 0.114
3 0.646 0.419 0.566
4 0.997 0.092 0.094
5 0.353 0.515 0.364
6 0.646 0.667 0.821
7 0.998 0.338 0.336
8 0.358 0.770 0.616
9 0.639 0.917 0.071
10 0.001 0.597 0.595
11 0.364 0.016 0.864
12 0.636 0.165 0.318

Each line gives the elements on the shared sites in that order, the space group before relaxing if it isn't P1, the number of arrangements that symmetry makes the same as this one, the relaxed volume in Å³/atom, and the energy in meV per atom above the lowest state of Cs8Na8LiGaCuAgCl20 that the search found. These are the 100 lowest of the 1485, in no order.

Na Na Na Na Ag Cu Na Li Na Ga Na Na, ×8, 28.84, +5.5
Na Na Ga Na Na Na Na Ag Li Na Cu Na, ×8, 28.85, +6.0
Na Ga Ag Na Na Li Na Cu Na Na Na Na, ×8, 28.84, +6.8
Na Li Cu Na Na Na Na Na Na Ga Na Ag, ×8, 28.79, +5.8
Na Na Cu Na Li Na Na Na Na Ga Na Ag, ×8, 28.86, +4.6
Na Na Ag Na Cu Na Na Li Na Ga Na Na, ×8, 28.81, +7.0
Na Cu Ag Na Na Ga Na Na Li Na Na Na, ×8, 28.85, +6.9
Na Li Na Na Na Na Na Na Ag Ga Na Cu, ×8, 28.95, +6.5
Na Na Ag Na Li Na Na Cu Na Ga Na Na, ×8, 28.77, +6.7
Na Na Ag Na Na Li Na Na Na Ga Cu Na, ×8, 28.84, +5.3
Na Na Ag Na Cu Na Na Ga Na Na Na Li, ×8, 28.88, +6.0
Na Na Ag Na Na Na Na Na Na Ga Li Cu, ×8, 28.81, +7.0
Na Na Ga Na Ag Cu Na Na Na Na Li Na, ×8, 28.84, +6.4
Na Na Na Na Ag Na Na Li Cu Ga Na Na, ×8, 28.77, +6.9
Na Li Cu Na Ag Na Na Na Na Ga Na Na, ×8, 28.79, +5.7
Na Li Ag Na Na Na Na Cu Na Ga Na Na, ×8, 28.74, +6.9
Na Na Na Na Ag Cu Na Na Na Ga Li Na, ×8, 28.84, +5.5
Na Li Ag Na Na Na Ga Na Cu Na Na Na, ×8, 28.86, +6.3
Na Li Cu Na Na Ga Na Ag Na Na Na Na, ×8, 28.81, +7.1
Na Na Na Na Ag Li Na Na Na Ga Na Cu, ×8, 28.84, +6.8
Na Na Ag Na Na Na Na Na Li Ga Cu Na, ×8, 28.89, +6.1
Na Na Na Na Ag Cu Na Na Na Ga Na Li, ×8, 28.84, +7.0
Na Li Ag Na Na Na Na Na Na Ga Cu Na, ×8, 28.91, +6.9
Na Cu Ag Na Na Na Na Na Na Ga Na Li, ×8, 28.91, +6.4
Na Na Ag Na Na Li Na Cu Na Ga Na Na, ×8, 28.77, +5.1
Na Na Ag Na Na Cu Na Li Na Na Na Ga, ×8, 28.87, +6.8
Na Li Ag Na Cu Na Na Na Ga Na Na Na, ×8, 28.81, +6.9
Na Na Ag Na Li Na Na Na Na Ga Cu Na, ×8, 28.89, +6.9
Na Na Na Na Na Cu Na Na Ag Ga Li Na, ×8, 28.87, +5.1
Na Li Cu Na Na Na Na Na Ag Ga Na Na, ×8, 28.78, +5.8
Na Na Ag Na Li Cu Na Na Na Ga Na Na, ×8, 28.84, +5.8
Na Li Ag Ga Na Na Na Na Cu Na Na Na, ×8, 28.73, +6.8
Na Na Ga Na Na Cu Na Na Ag Na Li Na, ×8, 28.88, +6.8
Na Na Ag Na Na Na Na Cu Li Ga Na Na, ×8, 28.73, +5.7
Na Na Na Na Ag Na Na Cu Na Ga Li Na, ×8, 28.77, +7.0
Na Li Na Na Ag Na Na Na Na Ga Na Cu, ×8, 28.92, +5.1
Na Na Ag Ga Na Li Na Cu Na Na Na Na, ×8, 28.93, +6.4
Ga Cu Ag Na Na Na Na Na Li Na Na Na, ×8, 28.87, +6.7
Ga Na Ag Na Cu Li Na Na Na Na Na Na, ×8, 28.85, +6.7
Ga Na Ag Na Na Cu Na Na Na Na Li Na, ×8, 28.71, +6.8
Na Na Li Na Ag Na Na Na Na Ga Na Cu, ×8, 28.86, +6.7
Na Li Na Na Cu Na Na Na Na Ga Na Ag, ×8, 28.92, +7.1
Na Na Ag Ga Na Na Na Cu Li Na Na Na, ×8, 28.83, +6.5
Na Li Ag Na Na Na Na Na Cu Ga Na Na, ×8, 28.89, +6.0
Na Na Ag Ga Cu Na Na Na Na Na Na Li, ×8, 28.89, +5.6
Na Li Na Na Ag Na Na Cu Na Ga Na Na, ×8, 28.76, +6.9
Na Na Ag Na Na Cu Na Na Na Ga Li Na, ×8, 28.82, +4.5
Na Na Ag Na Cu Li Na Na Na Ga Na Na, ×8, 28.86, +6.1
Na Na Na Na Cu Na Na Na Ag Ga Na Li, ×8, 28.83, +6.4
Na Na Ag Na Li Na Na Ga Na Na Na Cu, ×8, 28.89, +5.8
Na Na Na Na Ag Na Na Na Na Ga Li Cu, ×8, 28.83, +6.1
Na Cu Ag Na Na Na Na Na Li Ga Na Na, ×8, 28.89, +5.9
Na Na Ga Na Na Na Na Ag Cu Na Li Na, ×8, 28.84, +6.9
Na Na Ga Na Ag Li Na Na Na Na Cu Na, ×8, 28.85, +6.0
Na Na Ga Na Cu Ag Na Na Na Na Li Na, ×8, 28.77, +6.4
Na Na Ag Ga Na Na Na Na Cu Na Li Na, ×8, 28.79, +6.9
Na Na Ga Na Ag Na Na Na Li Na Cu Na, ×8, 28.81, +7.0
Ga Li Ag Na Na Na Na Na Cu Na Na Na, ×8, 28.85, +6.1
Na Cu Ag Na Na Ga Na Li Na Na Na Na, ×8, 28.79, +6.3
Na Na Na Na Na Li Na Cu Ag Ga Na Na, ×8, 28.83, +5.8
Na Na Cu Na Ag Na Na Na Na Ga Na Li, ×8, 28.84, +5.7
Na Na Na Na Na Ag Na Na Na Ga Li Cu, ×8, 28.83, +6.7
Na Na Cu Na Ag Na Ga Li Na Na Na Na, ×8, 28.89, +3.9
Na Na Na Na Ag Na Na Li Na Ga Na Cu, ×8, 28.81, +6.4
Na Na Ag Na Na Na Na Na Cu Ga Li Na, ×8, 28.90, +6.6
Na Na Ag Na Na Cu Na Li Na Ga Na Na, ×8, 28.81, +5.1
Na Na Ag Na Na Li Na Cu Na Na Na Ga, ×8, 28.85, +5.9
Na Cu Ag Ga Na Na Na Na Li Na Na Na, ×8, 28.73, +6.7
Ga Na Ag Na Na Li Na Cu Na Na Na Na, ×8, 28.88, +5.2
Na Na Ag Ga Na Cu Na Na Na Na Li Na, ×8, 28.86, +7.0
Na Na Li Na Ag Na Na Cu Na Ga Na Na, ×8, 28.72, +4.3
Na Na Na Na Li Na Na Cu Na Ga Na Ag, ×8, 28.82, +7.1
Ga Na Ag Na Na Na Na Cu Li Na Na Na, ×8, 28.84, +6.6
Na Li Ag Na Na Ga Na Cu Na Na Na Na, ×8, 28.77, +6.4
Ga Na Ag Na Cu Na Na Na Na Na Na Li, ×8, 28.94, +6.0
Na Na Na Na Na Cu Na Ag Na Ga Na Li, ×8, 28.89, +6.7
Na Na Na Na Na Na Na Cu Li Ga Na Ag, ×8, 28.75, +6.3
Na Li Ag Na Na Na Na Cu Na Na Na Ga, ×8, 28.79, +5.7
Na Na Ag Na Ga Na Na Li Cu Na Na Na, ×8, 28.82, +7.0
Ga Na Ag Na Na Li Na Na Na Na Cu Na, ×8, 28.72, +6.4
Na Na Na Na Ga Na Na Ag Cu Na Li Na, ×8, 28.83, +6.9
Na Na Ag Na Li Na Na Cu Na Na Na Ga, ×8, 28.83, +6.2
Na Na Ag Na Na Cu Ga Na Na Na Li Na, ×8, 28.87, +7.0
Na Na Cu Na Ag Na Na Li Na Ga Na Na, ×8, 28.77, +5.0
Na Li Ag Ga Na Na Na Na Na Na Na Cu, ×8, 28.86, +6.6
Na Na Na Na Na Li Na Cu Na Ga Na Ag, ×8, 28.80, +6.2
Na Li Ag Na Cu Na Na Na Na Ga Na Na, ×8, 28.93, +6.9
Na Na Na Na Ag Li Na Cu Na Ga Na Na, ×8, 28.80, +4.5
Na Cu Na Na Ag Na Na Na Na Ga Na Li, ×8, 28.93, +5.6
Na Li Na Na Na Na Na Na Cu Ga Na Ag, ×8, 28.94, +6.3
Na Na Ag Na Na Li Na Ga Na Na Na Cu, ×8, 28.79, +6.9
Na Na Cu Na Na Ag Na Na Na Ga Li Na, ×8, 28.77, +5.5
Na Li Ag Na Na Na Na Na Na Ga Na Cu, ×8, 28.90, +6.2
Na Na Ag Na Na Na Na Na Na Ga Cu Li, ×8, 28.81, +6.8
Na Na Ag Na Cu Na Na Li Na Na Na Ga, ×8, 28.82, +6.8
Na Na Ag Na Cu Na Na Na Ga Na Na Li, ×8, 28.88, +6.2
Na Na Na Na Ag Na Na Cu Li Ga Na Na, ×8, 28.73, +5.6
Na Na Ag Na Li Na Na Na Na Ga Na Cu, ×8, 28.90, +4.5
Na Li Na Na Na Na Na Cu Ag Ga Na Na, ×8, 28.79, +6.7
Na Ga Ag Na Na Cu Na Li Na Na Na Na, ×8, 28.85, +6.5

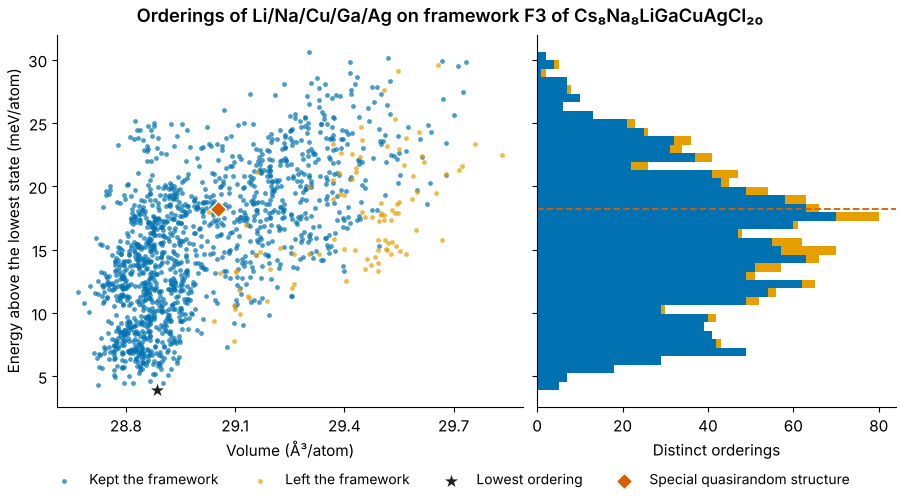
The 1,485 distinct orderings of Li/Na/Cu/Ga/Ag in the 40-atom cell of framework F3 lie from +3.9 to +30.6 meV/atom once relaxed. The special quasirandom structure lies at +18.2. The mean over all arrangements is +15.6. In 97 the atoms left the framework.
